# Growing a film: the amorphous limit and substrates: Au5I4Cl, polymorph F1

The nominal charges in Au5I4Cl are Au +1, I -1 and Cl -1.

Five copies of S1, of 120 atoms each, were melted in the learned potential at 1600 K, which is superheated and no melting point, and held there for 8 ps. Each liquid was relaxed as it stood, and also cooled from 1200 to 320 K at 27.5 K/ps and then relaxed.

To melt it, the crystal was expanded and heated in steps. The slowest element's mean square displacement in each step, as the median of the five, and then in each held liquid over its second half:
```
1200 K  1.43 Å²
1600 K  6.45 Å²
in the liquids: 9.8 7.8 9.7 6.5 8.7 Å²
```

Energies in meV/atom at 0 K. Strongest Bragg peak (S1 has 1.00; above 0.5 not counted as a glass). Share of the nominal anions bonded to another one.
```
melt  quench   E - E(S1)  V/V(S1)  Bragg peak  paired anions
   1  at once      +87.9     1.03        0.16           0.05
   2  at once      +78.2     1.05        0.13           0.00
   3  at once      +85.5     1.08        0.13           0.05
   4  at once      +91.7     1.06        0.15           0.03
   5  at once      +93.4     1.07        0.16           0.05
   1  cooled       +67.6     1.08        0.16           0.00
   2  cooled       +65.1     1.06        0.16           0.00
   3  cooled       +62.0     1.02        0.11           0.05
   4  cooled       +67.3     1.04        0.13           0.03
   5  cooled       +65.1     1.05        0.15           0.00
at once: 5 glasses, lowest +78.2, mean +87.3, standard deviation 6.0
cooled: 5 glasses, lowest +62.0, mean +65.4, standard deviation 2.2
```

The samples are small and were cooled in picoseconds, so a real amorphous film would lie lower, and the limit is an upper bound. The standard deviation is between melts, and leaves out the error of the potential. Only lattices were compared, with nothing calculated of the interface or of reactions at it. Matches in large cells often arise by chance.

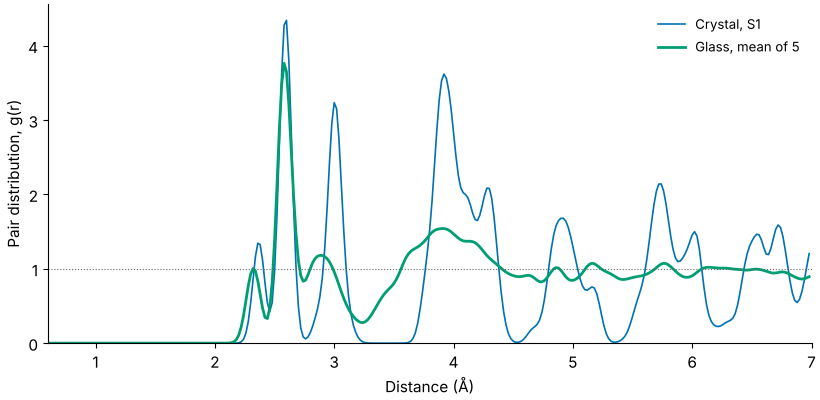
The pair distribution of all atoms in S1 and in the cooled glasses, broadened by 0.05 Å.

Each close polymorph's matches follow. Planes are indexed in the conventional cell on the first line, and a positive strain stretches the film.

```
F1: P1, a b c 9.422 9.624 14.351, angles 105.5 97.2 90.7, from DFT, at this ordering's positions with shared sites taken as one
substrate  face        film plane  cells, film:substrate  area (Å²)  film's strains (%)
MgO        (0 0 1)     (0 0 1)                      1:10       87.6  -0.46 -2.91
substrates that match: 1 of 29
```

```
F2: C2/m, a b c 23.016 5.822 9.298, angles 90.0 92.6 90.0, from DFT, at this ordering's positions with shared sites taken as one
substrate  face        film plane  cells, film:substrate  area (Å²)  film's strains (%)
MgO        (0 0 1)     (0 0 1)                       1:8       70.1  +2.90 +1.70
Au         (1 1 1)     (2 0 1)                      1:12       87.5  -0.25 -0.33
InP        (0 0 1)     (2 0 -1)                      1:5       86.6  +1.71 +1.11
MgAl2O4    (1 1 1)     (2 0 1)                       1:3       84.5  -1.97 -2.05
Ge         (0 0 1)     (2 0 -1)                      1:5       79.9  -2.31 -2.88
GaAs       (0 0 1)     (2 0 -1)                      1:5       79.8  -2.39 -2.96
substrates that match: 6 of 29
```

```
S480: Cmm2, a b c 5.986 6.072 33.962, angles 90.0 90.0 90.0, from DFT
substrate  face        film plane  cells, film:substrate  area (Å²)  film's strains (%)
MgO        (0 0 1)     (0 0 1)                       1:2       17.5  -1.09 -2.48
substrates that match: 1 of 29
```

```
S531: Cmm2, a b c 5.941 6.092 34.100, angles 90.0 90.0 90.0, from DFT
substrate  face        film plane  cells, film:substrate  area (Å²)  film's strains (%)
MgO        (0 0 1)     (0 0 1)                       1:2       17.5  -0.34 -2.82
substrates that match: 1 of 29
```

```
S575: P1, a b c 5.966 15.049 15.222, angles 112.5 100.0 90.7, from DFT
substrate  face        film plane  cells, film:substrate  area (Å²)  film's strains (%)
MgO        (0 0 1)     (0 0 1)                      1:10       87.6  -0.42 -1.96
InP        (0 0 1)     (0 1 0)                       1:5       86.6  -0.41 -2.73
Au         (1 1 1)     (0 0 1)                      1:12       87.5  +0.32 -2.86
substrates that match: 3 of 29
```

```
S680: P1, a b c 4.251 4.261 34.519, angles 89.9 86.6 88.8, from DFT
substrate  face        film plane  cells, film:substrate  area (Å²)  film's strains (%)
MgO        (0 0 1)     (0 0 1)                       1:2       17.5  -0.59 -2.62
substrates that match: 1 of 29
```

```
S685: P1, a b c 6.890 6.913 8.378, angles 66.9 65.9 61.4, from DFT
substrate  face        film plane  cells, film:substrate  area (Å²)  film's strains (%)
Ge         (1 1 1)     (0 0 1)                       1:3       41.5  +1.05 -1.68
GaAs       (1 1 1)     (0 0 1)                       1:3       41.5  +0.97 -1.76
ZnO        (0 0 0 1)   (1 1 1)                      2:12      108.5  +0.34 -0.23
AlN        (0 0 0 1)   (1 1 1)                      2:13      108.3  +2.54 -2.53
SiC        (0 0 0 1)   (1 0 0)                      2:13      106.4  +2.83 -2.93
LiF        (0 0 1)     (1 0 1)                      2:15      118.6  +1.71 +0.40
substrates that match: 6 of 29
```

```
S686: P1, a b c 9.410 9.910 14.001, angles 104.2 96.8 93.8, from DFT
substrates that match: 0 of 29
```

Those substrates' conventional cells, in Å, as relaxed in r²SCAN+rVV10:
```
MgO      Fm-3m     4.187 4.187 4.187
Au       Fm-3m     4.103 4.103 4.103
InP      F-43m     5.887 5.887 5.887
MgAl2O4  Fd-3m     8.064 8.064 8.064
Ge       Fd-3m     5.654 5.654 5.654
GaAs     F-43m     5.649 5.649 5.649
ZnO      P6_3mc    3.231 3.231 5.201
AlN      P6_3mc    3.101 3.101 4.969
SiC      P6_3mc    3.074 3.074 10.063
LiF      Fm-3m     3.977 3.977 3.977
```
